# Surface energies, cleavage and equilibrium shape: Y2Ta2Po, polymorph S1 (part 1 of 2)

Y2Ta2Po is treated as an alloy, with no charges.

## Set-up

The slabs are cut from polymorph S1, as DFT relaxed it. Miller indices refer to the conventional Cmcm cell with a = 4.191, b = 20.914 and c = 6.019 Å, α = 90.0°, β = 90.0° and γ = 90.0°.

A face's energy γ is what it costs to make a unit of its area, found from a slab with two faces: γ = (E_slab − N e_crystal)/2A, where the slab has N atoms and A is the area of one side. It sets which faces a crystal shows, where it cleaves, and how much small particles or thin films pay for their surface.

The many faces and cuts are ranked first in PET-MAD, an open machine-learned potential trained on r²SCAN, with the D3 dispersion correction added. The faces tried are the lattice's densest planes and those whose planes of atoms lie furthest apart. Each is cut between every two planes of atoms, through a plane whose atoms can be shared between the two sides, and along the path that breaks the weakest bonds, which needn't be flat. Every slab has the crystal's own composition. The lowest cuts are relaxed with their middle held, first in their own symmetry and then after a random shake of 0.1 Å.

## The ranking in PET-MAD

| Face | Spacing of lattice planes (Å) | Widest empty space between planes of atoms (Å) | Faces of its kind, with their opposites |
| --- | --- | --- | --- |
| (010) | 10.46 | 1.38 | 2 |
| (001) | 6.02 | 1.50 | 2 |
| (021) | 5.22 | 0.80 | 4 |
| (110) | 4.11 | 0.71 | 4 |
| (041) | 3.95 | 0.76 | 4 |
| (130) | 3.59 | 0.64 | 4 |
| (111) | 3.39 | 0.60 | 8 |
| (131) | 3.08 | 0.47 | 8 |
| (061) | 3.02 | 0.60 | 4 |
| (150) | 2.96 | 1.23 | 4 |
| (100) | 2.10 | 2.10 | 2 |
| (102) | 1.22 | 1.22 | 4 |

For the cuts that were relaxed the program returned the following, with energies in J/m². Each relaxation has at most 90 steps, and a shake is kept only if it gains over 0.02 J/m² and 4%. A result is rejected if an atom moves over 3 Å, atoms come too close, the slab swells by 2.4 Å or its surface energy falls below −0.03 J/m², which may also drop a real reconstruction. Broken bonds are counted for one surface cell, whose area is given. A bond's cutoff is put in the widest gap among that pair's distances in the crystal, between 1.15 and 1.4 times the shortest, which gives 4.00 Å for Po–Y, 3.30 Å for Ta–Ta, 4.00 Å for Ta–Y and 4.65 Å for Y–Y.

| Face | Atoms | Area (Å²) | Like sides | Broken bonds | Largest move (Å) | As cut | Relaxed | Shaken |
| --- | --- | --- | --- | --- | --- | --- | --- | --- |
| (010) | 20 | 25.2 | yes | 4 Po–Y | 0.09 | 0.747 | 0.721 | 0.720 |
| (150) | 50 | 89.1 | no | 8 Po–Y, 8 Y–Y, 8 Ta–Y, 4 Ta–Ta | 2.06 | 1.528 | 1.350 | 1.350 |
| (061) | 50 | 87.5 | no | 4 Y–Y, 5 Ta–Y, 14 Po–Y, 3 Ta–Ta | 0.54 | 1.547 | 1.451 | 1.451 |
| (061) | 50 | 87.5 | no | 4 Y–Y, 6 Ta–Y, 12 Po–Y, 3 Ta–Ta | 0.40 | 1.606 | 1.474 | 1.474 |
| (130) | 80 | 146.9 | yes | 8 Ta–Ta, 16 Ta–Y, 16 Y–Y, 8 Po–Y | 0.49 | 1.629 | 1.481 | 1.480 |
| (130) | 40 | 73.4 | no | 8 Y–Y, 8 Ta–Y, 4 Po–Y, 4 Ta–Ta | 0.55 | 1.628 | 1.482 | 1.481 |
| (010) | 20 | 25.2 | no | 6 Po–Y | 0.47 | 1.695 | 1.505 | 1.505 |
| (001) | 80 | 87.7 | yes | 10 Ta–Y, 6 Ta–Ta, 8 Y–Y, 4 Po–Y | 0.49 | 1.716 | 1.527 | 1.526 |
| (150) | 50 | 89.1 | yes | 4 Ta–Ta, 12 Ta–Y, 8 Y–Y, 4 Po–Y | 0.65 | 1.681 | 1.532 | 1.532 |
| (130) | 80 | 146.9 | no | 10 Ta–Ta, 16 Ta–Y, 16 Y–Y, 8 Po–Y | 0.59 | 1.721 | 1.549 | 1.549 |
| (001) | 40 | 43.8 | no | 5 Ta–Y, 3 Ta–Ta, 4 Y–Y, 2 Po–Y | 0.54 | 1.717 | 1.553 | 1.553 |
| (001) | 80 | 87.7 | yes | 10 Ta–Y, 6 Ta–Ta, 8 Y–Y, 4 Po–Y | 0.54 | 1.717 | 1.555 | 1.554 |
| (150) | 100 | 178.2 | no | 8 Ta–Ta, 27 Ta–Y, 16 Y–Y, 8 Po–Y | 0.83 | 1.741 | 1.563 | 1.563 |
| (110) | 80 | 128.4 | no | 16 Y–Y, 15 Ta–Y, 8 Po–Y, 8 Ta–Ta | 2.65 | 1.858 | 1.567 | 1.567 |
| (110) | 40 | 64.2 | no | 8 Y–Y, 6 Ta–Y, 4 Po–Y, 4 Ta–Ta | 0.63 | 1.725 | 1.569 | 1.569 |
| (130) | 80 | 146.9 | no | 16 Y–Y, 19 Ta–Y, 8 Po–Y, 8 Ta–Ta | 0.53 | 1.746 | 1.570 | 1.570 |
| (150) | 100 | 178.2 | no | 8 Ta–Ta, 27 Ta–Y, 16 Y–Y, 8 Po–Y | 1.00 | 1.743 | 1.571 | 1.570 |
| (131) | 50 | 85.5 | no | 5 Ta–Ta, 9 Ta–Y, 8 Y–Y, 6 Po–Y | 0.51 | 1.754 | 1.575 | 1.575 |
| (110) | 80 | 128.4 | no | 16 Y–Y, 15 Ta–Y, 8 Po–Y, 8 Ta–Ta | 2.68 | 1.860 | 1.575 | 1.575 |
| (110) | 80 | 128.4 | no | 10 Po–Y, 16 Y–Y, 12 Ta–Y, 8 Ta–Ta | 2.87 | 1.864 | 1.667 | 1.579 |
| (131) | 100 | 171.0 | yes | 10 Ta–Ta, 18 Ta–Y, 16 Y–Y, 12 Po–Y | 0.52 | 1.756 | 1.580 | 1.580 |
| (041) | 40 | 66.8 | no | 4 Y–Y, 5 Ta–Y, 10 Po–Y, 3 Ta–Ta | 0.51 | 1.740 | 1.606 | 1.606 |
| (131) | 100 | 171.0 | no | 10 Ta–Ta, 19 Ta–Y, 16 Y–Y, 12 Po–Y | 0.54 | 1.800 | 1.611 | 1.611 |
| (100) | 70 | 125.9 | yes | 16 Y–Y, 12 Ta–Y, 8 Po–Y, 8 Ta–Ta | 0.59 | 1.776 | 1.615 | 1.615 |
| (041) | 40 | 66.8 | no | 4 Y–Y, 6 Ta–Y, 8 Po–Y, 3 Ta–Ta | 0.45 | 1.816 | 1.622 | 1.621 |
| (131) | 50 | 85.5 | no | 8 Y–Y, 10 Ta–Y, 6 Po–Y, 5 Ta–Ta | 0.56 | 1.842 | 1.633 | 1.633 |
| (021) | 40 | 50.6 | no | 3 Ta–Ta, 6 Ta–Y, 4 Y–Y, 4 Po–Y | 0.80 | 1.885 | 1.643 | 1.643 |
| (021) | 80 | 101.1 | no | 8 Po–Y, 6 Ta–Ta, 12 Ta–Y, 8 Y–Y | 1.90 | 1.851 | 1.648 | 1.647 |
| (061) | 50 | 87.5 | no | 3 Ta–Ta, 10 Ta–Y, 4 Y–Y, 10 Po–Y | 0.49 | 1.847 | 1.652 | 1.652 |
| (061) | 100 | 174.9 | yes | 6 Ta–Ta, 20 Ta–Y, 8 Y–Y, 20 Po–Y | 0.48 | 1.848 | 1.653 | 1.653 |
| (021) | 80 | 101.1 | no | 8 Po–Y, 6 Ta–Ta, 12 Ta–Y, 8 Y–Y | 1.11 | 1.899 | 1.662 | 1.662 |
| (130) | 80 | 146.9 | yes | 16 Ta–Y, 12 Ta–Ta, 16 Y–Y, 8 Po–Y | 0.60 | 1.856 | 1.671 | 1.671 |
| (021) | 80 | 101.1 | yes | 6 Ta–Ta, 10 Ta–Y, 8 Y–Y, 12 Po–Y | 1.79 | 2.063 | 1.684 | 1.684 |
| (110) | 80 | 128.4 | yes | 8 Ta–Ta, 16 Ta–Y, 16 Y–Y, 8 Po–Y | 0.79 | 1.882 | 1.688 | 1.684 |
| (021) | 40 | 50.6 | no | 4 Y–Y, 6 Ta–Y, 4 Po–Y, 3 Ta–Ta | 0.63 | 1.914 | 1.701 | 1.701 |
| (102) | 80 | 215.8 | no | 24 Y–Y, 24 Ta–Y, 16 Po–Y, 12 Ta–Ta | 0.67 | 1.901 | 1.706 | 1.706 |
| (061) | 100 | 174.9 | no | 8 Y–Y, 25 Ta–Y, 18 Po–Y, 6 Ta–Ta | 0.49 | 1.899 | 1.711 | 1.711 |
| (102) | 80 | 215.8 | yes | 24 Y–Y, 24 Ta–Y, 16 Po–Y, 12 Ta–Ta | 0.42 | 1.899 | 1.719 | 1.719 |
| (041) | 80 | 133.7 | yes | 6 Ta–Ta, 22 Ta–Y, 8 Y–Y, 12 Po–Y | 0.41 | 1.939 | 1.720 | 1.720 |
| (111) | 40 | 77.7 | no | 5 Ta–Ta, 9 Ta–Y, 8 Y–Y, 6 Po–Y | 2.39 | 2.029 | 1.723 | 1.723 |
| (111) | 40 | 77.7 | no | 5 Ta–Ta, 9 Ta–Y, 6 Po–Y, 8 Y–Y | 0.49 | 1.913 | 1.725 | 1.725 |
| (061) | 100 | 174.9 | yes | 22 Ta–Y, 6 Ta–Ta, 8 Y–Y, 20 Po–Y | 0.51 | 1.908 | 1.726 | 1.726 |
| (021) | 40 | 50.6 | no | 4 Y–Y, 5 Ta–Y, 6 Po–Y, 3 Ta–Ta | 0.53 | 1.924 | 1.732 | 1.732 |
| (111) | 80 | 155.5 | yes | 10 Ta–Ta, 18 Ta–Y, 12 Po–Y, 16 Y–Y | 0.45 | 1.916 | 1.735 | 1.731 |
| (111) | 80 | 155.5 | no | 12 Po–Y, 10 Ta–Ta, 18 Ta–Y, 16 Y–Y | 0.60 | 1.966 | 1.758 | 1.758 |
| (111) | 40 | 77.7 | no | 9 Ta–Y, 5 Ta–Ta, 8 Y–Y, 6 Po–Y | 0.45 | 1.989 | 1.759 | 1.759 |
| (111) | 80 | 155.5 | yes | 18 Ta–Y, 10 Ta–Ta, 16 Y–Y, 12 Po–Y | 0.48 | 1.992 | 1.763 | 1.764 |
| (041) | 80 | 133.7 | yes | 6 Ta–Ta, 22 Ta–Y, 8 Y–Y, 12 Po–Y | 0.44 | 1.961 | 1.773 | 1.772 |
| (041) | 40 | 66.8 | no | 3 Ta–Ta, 11 Ta–Y, 4 Y–Y, 6 Po–Y | 0.41 | 1.962 | 1.775 | 1.775 |
| (131) | 100 | 171.0 | yes | 30 Ta–Y, 10 Ta–Ta, 16 Y–Y, 12 Po–Y | 1.78 | 2.130 | 1.863 | 1.863 |
| (041) | 80 | 133.7 | yes | 22 Ta–Y, 6 Ta–Ta, 12 Po–Y, 8 Y–Y | 0.95 | 2.098 | 1.895 | 1.895 |
| (150) | 100 | 178.2 | yes | 8 Ta–Ta, 36 Ta–Y, 16 Y–Y, 16 Po–Y | 0.75 | 2.242 | 2.011 | 2.010 |
| (010) | 20 | 25.2 | yes | 8 Ta–Y, 6 Ta–Ta | 0.37 | 4.110 | 3.813 | 3.813 |

A face's best cut is its lowest, though a tie within 5% goes to one with like sides, and then to the one with fewest atoms. The whole ranking took 6 minutes on a machine with 16 CPU cores.

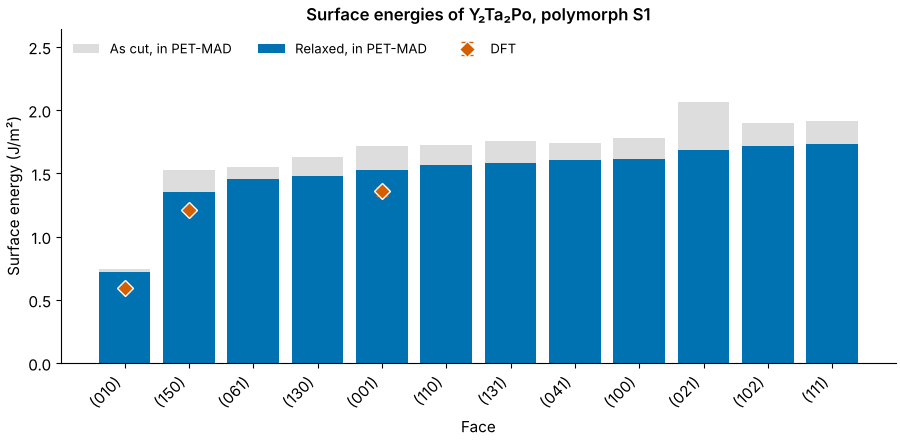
The energy of each face's best cut, before and after relaxing in PET-MAD, and in DFT for the faces that were run there, with their numerical errors where those are larger than the markers.

## The equilibrium shape

By Wulff's construction, the shape of least surface energy for its volume has each face at a distance from the centre in proportion to its γ. A face whose plane lies outside the others' doesn't appear. Where a slab's sides differ, both get their mean energy.

| Face | γ (J/m²) | Share of the area |
| --- | --- | --- |
| (010) | 0.721 | 44% |
| (150) | 1.350 | 7% |
| (061) | 1.451 | none |
| (130) | 1.481 | 3% |
| (001) | 1.527 | 16% |
| (110) | 1.569 | 6% |
| (131) | 1.580 | 20% |
| (041) | 1.606 | none |
| (100) | 1.615 | none |
| (021) | 1.684 | none |
| (102) | 1.719 | 4% |
| (111) | 1.735 | under 1% |

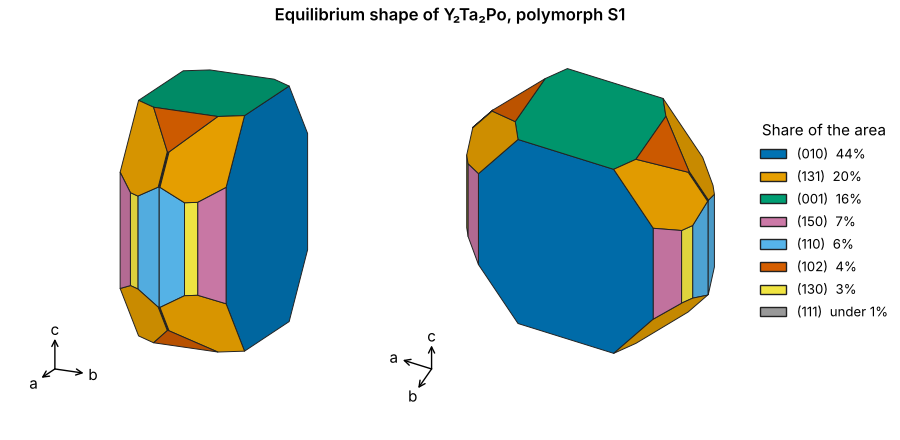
The equilibrium shape by Wulff's construction from PET-MAD's surface energies, seen from two directions. Faces that symmetry makes equal share a colour with their opposites, and the arrows are the cell's edges.

The mean over the area is Σ share × γ = 1.176 J/m², and the faces' spread about it is 35% of that. With the distances in units of γ, the shape has an area of 28.94 and a volume of 11.35, so its shape factor A/V^(2/3) is 5.73, against (36π)^(1/3) = 4.84 for a sphere. The crystal has 26.38 Å³ an atom, so a particle whose volume is that of a cube of side L has a surface energy per atom of 73.40 meV/Å² × 5.73 × 26.38 Å³/L, which is 222 meV for 5 nm, 55 meV for 20 nm and 11 meV for 100 nm.

## Slabs in DFT

The faces (010), (150) and (001) are calculated in r²SCAN+rVV10, in VASP with a 600 eV cutoff. As it is calculated here, without spin or U, the crystal is a metal, so its levels are smeared by a Gaussian of 0.1 eV, and the energies used are energy(sigma->0). Each run starts from PET-MAD's slab. After each DFT point, the next geometry is the least of PET-MAD's energy with its slope corrected to DFT's forces, within 0.2 Å.

### The (010) face

The slab has 20 atoms in 2 repeats of the crystal, and as cut is 19.6 Å thick between its outermost atoms, with 15.3 Å of vacuum. Its surface cell is 4.191 by 6.019 Å at 90.0°, with an area of 25.23 Å², and its k-mesh is 12×8×1. The cut breaks 4 Po–Y bonds in each surface cell. A symmetry turns one side into the other, so the slab has no dipole. The 6 atoms nearest the middle are held.

The crystal itself is calculated first, in a cell with the same surface vectors and a 12×8×5 mesh, so that errors of the mesh cancel. VASP printed:

```
  FREE ENERGIE OF THE ION-ELECTRON SYSTEM (eV)
  ---------------------------------------------------
  free  energy   TOTEN  =      -404.03870810 eV

  energy  without entropy=     -403.99549287  energy(sigma->0) =     -404.01710048

 POSITION                                       TOTAL-FORCE (eV/Angst)
 -----------------------------------------------------------------------------------
      2.09567      4.51390      6.64669        -0.000000      0.000000     -0.032907
      4.19135      1.50463      0.69132         0.000000      0.000000      0.032907
      4.19135      1.50463      5.59774         0.000000      0.000000      0.004429
      2.09567      4.51390      1.74026        -0.000000      0.000000     -0.004429
      4.19135      3.00927      8.89761        -0.000000     -0.000000      0.000000
      4.19135      0.00000      8.89761        -0.000000     -0.000000      0.000000
      2.09567      4.51390      9.76591        -0.000000      0.000000     -0.027923
      2.09568      1.50463      8.02932         0.000000      0.000000      0.027923
      2.09567      1.50463      3.02682         0.000000      0.000000      0.007386
      4.19135      4.51390      4.31118        -0.000000      0.000000     -0.007386
 -----------------------------------------------------------------------------------
    total drift:                               -0.001030     -0.000000      0.000066
```

Its 10 atoms have −404.0171 eV, or −40.40171 eV each, and its largest force is 0.033 eV/Å. Those leftover forces are taken off the slab's, and the work that they do is added back to its energy, so that only the face moves the atoms.

The slab's point 1:

```
       N       E                     dE             d eps       ncg     rms          rms(c)
DAV:   1    -0.807178870109E+03   -0.80718E+03   -0.12091E+01 14296   0.144E+01    0.120E+02
DAV:   2    -0.806370248126E+03    0.80862E+00   -0.27322E+00 19120   0.522E+00    0.958E+01
DAV:   3    -0.807166620140E+03   -0.79637E+00   -0.52512E+00 16200   0.507E+00    0.256E+01
DAV:   4    -0.806195695250E+03    0.97092E+00   -0.27895E+00 17448   0.360E+00    0.580E+00
DAV:   5    -0.806207344564E+03   -0.11649E-01   -0.26052E-01 17944   0.168E+00    0.435E+00
DAV:   6    -0.806181719549E+03    0.25625E-01   -0.97397E-02 18736   0.104E+00    0.241E+00
DAV:   7    -0.806177546034E+03    0.41735E-02   -0.30473E-02 18392   0.537E-01    0.116E+00
DAV:   8    -0.806178868347E+03   -0.13223E-02   -0.58847E-03 17776   0.250E-01    0.264E-01
DAV:   9    -0.806179958772E+03   -0.10904E-02   -0.14431E-03 17904   0.152E-01    0.151E-01
DAV:  10    -0.806180380546E+03   -0.42177E-03   -0.47598E-04 16720   0.770E-02    0.592E-02
DAV:  11    -0.806181082677E+03   -0.70213E-03   -0.40140E-04 12472   0.580E-02    0.371E-02
DAV:  12    -0.806181920015E+03   -0.83734E-03   -0.76950E-04 12624   0.692E-02    0.472E-02
DAV:  13    -0.806182320082E+03   -0.40007E-03   -0.49149E-04 12632   0.549E-02    0.248E-02
DAV:  14    -0.806182864971E+03   -0.54489E-03   -0.51762E-04 11448   0.544E-02    0.169E-02
DAV:  15    -0.806183095128E+03   -0.23016E-03   -0.34076E-04 12504   0.415E-02    0.140E-02
DAV:  16    -0.806183175601E+03   -0.80473E-04   -0.10635E-04 11072   0.259E-02    0.203E-02
DAV:  17    -0.806183253882E+03   -0.78281E-04   -0.13298E-04 11504   0.311E-02    0.878E-03
DAV:  18    -0.806183254873E+03   -0.99167E-06   -0.24349E-05 10384   0.176E-02
   1 F= -.80618325E+03 E0= -.80614128E+03  d E =-.839465E-01

  FREE ENERGIE OF THE ION-ELECTRON SYSTEM (eV)
  ---------------------------------------------------
  free  energy   TOTEN  =      -806.18325487 eV

  energy  without entropy=     -806.09930833  energy(sigma->0) =     -806.14128160

 POSITION                                       TOTAL-FORCE (eV/Angst)
 -----------------------------------------------------------------------------------
      0.00000      1.50463      9.01670         0.000000     -0.000000      0.056725
      2.09567      4.51390      9.89425        -0.000000     -0.000000      0.321794
      2.09567      1.50463     14.48736        -0.000000     -0.000000      0.059529
      0.00000      4.51390     15.53631        -0.000000     -0.000000     -0.018731
      2.09567      1.50463     19.39379         0.000000     -0.000000      0.018731
      0.00000      4.51390     20.44273        -0.000000     -0.000000     -0.059529
      0.00000      1.50463     25.03585        -0.000000     -0.000000     -0.321794
      2.09567      4.51390     25.91339        -0.000000     -0.000000     -0.056725
      2.09567      1.50463     11.36775         0.000000     -0.000000     -0.159012
      0.00000      3.00768     12.24339        -0.000000     -0.110930      0.021700
      0.00000      0.00159     12.24339        -0.000000      0.110930      0.021700
      2.09567      4.51390     13.09171         0.000000     -0.000000     -0.148191
      0.00000      1.50463     21.83838         0.000000     -0.000000      0.148191
      2.09567      3.01086     22.68670        -0.000000      0.110930     -0.021700
      2.09567      6.01695     22.68670        -0.000000     -0.110930     -0.021700
      0.00000      4.51390     23.56234        -0.000000     -0.000000      0.159012
      0.00000      4.51390      7.59055        -0.000000     -0.000000     -0.166391
      0.00000      1.50463     16.82287         0.000000     -0.000000      0.018138
      2.09567      4.51390     18.10723        -0.000000     -0.000000     -0.018138
      2.09567      1.50463     27.33954         0.000000     -0.000000      0.166391
 -----------------------------------------------------------------------------------
    total drift:                               -0.013260      0.007736      0.004270
```

The slab's point 2, which is its lowest:

```
       N       E                     dE             d eps       ncg     rms          rms(c)
DAV:   1    -0.805796619141E+03   -0.80580E+03   -0.32828E+01 11200   0.159E+01    0.174E+00
DAV:   2    -0.806199689768E+03   -0.40307E+00   -0.21822E+00 18008   0.570E+00    0.111E+00
DAV:   3    -0.806205789135E+03   -0.60994E-02   -0.65814E-02 19792   0.107E+00    0.948E-01
DAV:   4    -0.806206309562E+03   -0.52043E-03   -0.44492E-03 19496   0.261E-01    0.816E-01
DAV:   5    -0.806206558578E+03   -0.24902E-03   -0.26838E-03 16960   0.195E-01    0.331E-01
DAV:   6    -0.806207133993E+03   -0.57542E-03   -0.19002E-03 16344   0.139E-01    0.274E-01
DAV:   7    -0.806207227419E+03   -0.93426E-04   -0.30008E-04 17096   0.542E-02    0.227E-01
DAV:   8    -0.806207240150E+03   -0.12731E-04   -0.21939E-05 10136   0.208E-02    0.249E-01
DAV:   9    -0.806207254639E+03   -0.14489E-04   -0.23965E-04 16656   0.574E-02    0.425E-02
DAV:  10    -0.806207282849E+03   -0.28210E-04   -0.70106E-05 14000   0.256E-02    0.564E-02
DAV:  11    -0.806207282693E+03    0.15592E-06   -0.50520E-06  8296   0.127E-02
   1 F= -.80620728E+03 E0= -.80616629E+03  d E =-.819885E-01

  FREE ENERGIE OF THE ION-ELECTRON SYSTEM (eV)
  ---------------------------------------------------
  free  energy   TOTEN  =      -806.20728269 eV

  energy  without entropy=     -806.12529424  energy(sigma->0) =     -806.16628847

 POSITION                                       TOTAL-FORCE (eV/Angst)
 -----------------------------------------------------------------------------------
      0.00000      1.50463      9.00727        -0.000000     -0.000000      0.049788
      2.09567      4.51390      9.93546        -0.000000     -0.000000     -0.010270
      2.09567      1.50463     14.48736        -0.000000     -0.000000      0.074253
      0.00000      4.51390     15.53631         0.000000     -0.000000     -0.015894
      2.09567      1.50463     19.39379         0.000000     -0.000000      0.015894
      0.00000      4.51390     20.44273         0.000000     -0.000000     -0.074253
      0.00000      1.50463     24.99463        -0.000000     -0.000000      0.010270
      2.09567      4.51390     25.92283         0.000000     -0.000000     -0.049788
      2.09567      1.50463     11.35297         0.000000     -0.000000     -0.078195
      0.00000      2.99311     12.26131         0.000000     -0.083338      0.032463
      0.00000      0.01616     12.26131        -0.000000      0.083338      0.032463
      2.09567      4.51390     13.08869        -0.000000     -0.000000     -0.104178
      0.00000      1.50463     21.84141         0.000000     -0.000000      0.104178
      2.09567      3.02543     22.66879        -0.000000      0.083338     -0.032463
      2.09567      6.00238     22.66879         0.000000     -0.083338     -0.032463
      0.00000      4.51390     23.57712        -0.000000     -0.000000      0.078195
      0.00000      4.51390      7.59271        -0.000000     -0.000000     -0.004015
      0.00000      1.50463     16.82287         0.000000     -0.000000      0.037423
      2.09567      4.51390     18.10723         0.000000     -0.000000     -0.037423
      2.09567      1.50463     27.33739         0.000000     -0.000000      0.004015
 -----------------------------------------------------------------------------------
    total drift:                               -0.012933      0.007724      0.004330
```

The whole job in r²SCAN+rVV10, with the crystal's run, took 85 minutes on a machine with 16 CPU cores. For each point the relaxation's driver returned the following. Its force is the largest on a free atom, after the crystal's are taken off.

| Point | Energy (eV) | Work added back (eV) | Largest force (eV/Å) | Surface energy (J/m²) | Expected further fall (J/m²) | Electronic cycles |
| --- | --- | --- | --- | --- | --- | --- |
| 1 | −806.1413 | 0.0082 | 0.353 | 0.6037 | 0.0067 | 18 |
| 2 | −806.1663 | 0.0048 | 0.106 | 0.5947 | 0.0014 | 11 |

At the lowest point, γ = (E_slab + W − N e_crystal)/2A = (−806.1663 + (0.0048) − 20 × (−40.40171))/(2 × 25.23) = 0.03712 eV/Å², or 0.595 J/m². PET-MAD gave 0.721. The largest force on a held atom is 0.07 eV/Å. The relaxation ends here, since a further step is expected to gain under 0.004 J/m².

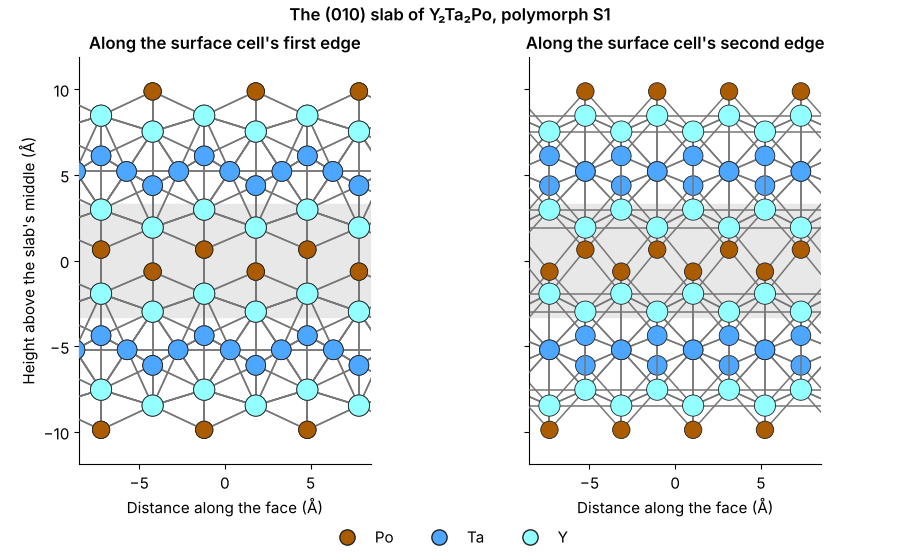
The (010) slab at its lowest point in DFT, seen edge on from two directions, with vacuum above and below. The grey band spans the atoms that were held where the crystal has them.

To test the thickness, the same cut is relaxed in PET-MAD with more repeats and a deeper skin of free atoms, in the cut's own symmetry. It returned:

| Atoms | Thickness (Å) | Energy (eV) | Crystal's energy per atom (eV) | γ (J/m²) |
| --- | --- | --- | --- | --- |
| 20 | 19.63 | −147.9425 | −7.510567 | 0.7205 |
| 30 | 30.09 | −223.0488 | −7.510567 | 0.7203 |
| 40 | 40.54 | −298.1547 | −7.510567 | 0.7203 |

To test the mesh, the first point is run again on 16×11×1, with the crystal on 16×11×7. The crystal's energy and then the slab's:

```
  FREE ENERGIE OF THE ION-ELECTRON SYSTEM (eV)
  ---------------------------------------------------
  free  energy   TOTEN  =      -404.03701186 eV

  energy  without entropy=     -403.99140171  energy(sigma->0) =     -404.01420679

  FREE ENERGIE OF THE ION-ELECTRON SYSTEM (eV)
  ---------------------------------------------------
  free  energy   TOTEN  =      -806.18009127 eV

  energy  without entropy=     -806.08908347  energy(sigma->0) =     -806.13458737
```

With 0.0090 eV of work added back, they give 0.6043 J/m² against 0.6037, a change of +0.0006.

Once relaxed it has Po outermost. The atom that moved most is Y 1, by 0.07 Å. The atoms are numbered in the order of VASP's output. In the table x and y lie in the face and z is the height above the slab's middle, all in Å. The move is from the atom's place in the crystal, and a positive outward move is away from the middle. Neighbours are counted out to the bonds' cutoffs.

| Atom | x | y | z | Move | Outward | Neighbours in the crystal, as cut and relaxed |
| --- | --- | --- | --- | --- | --- | --- |
| Y 1 | 0.000 | 1.505 | −8.458 | 0.071 | −0.071 | 14, 12, 12 |
| Y 2 | 2.096 | 4.514 | −7.530 | 0.050 | +0.050 | 15, 15, 15 |
| Y 3 | 2.096 | 1.505 | −2.978 | held |  | 15, 15, 15 |
| Y 4 | 0.000 | 4.514 | −1.929 | held |  | 14, 14, 14 |
| Y 5 | 2.096 | 1.505 | 1.929 | held |  | 14, 14, 14 |
| Y 6 | 0.000 | 4.514 | 2.978 | held |  | 15, 15, 15 |
| Y 7 | 0.000 | 1.505 | 7.530 | 0.050 | +0.050 | 15, 15, 15 |
| Y 8 | 2.096 | 4.514 | 8.458 | 0.071 | −0.071 | 14, 12, 12 |
| Ta 9 | 2.096 | 1.505 | −6.112 | 0.015 | +0.015 | 9, 9, 9 |
| Ta 10 | 0.000 | 2.993 | −5.204 | 0.030 | −0.025 | 12, 12, 12 |
| Ta 11 | 0.000 | 0.016 | −5.204 | 0.030 | −0.025 | 12, 12, 12 |
| Ta 12 | 2.096 | 4.514 | −4.376 | 0.016 | +0.016 | 9, 9, 9 |
| Ta 13 | 0.000 | 1.505 | 4.376 | 0.016 | +0.016 | 9, 9, 9 |
| Ta 14 | 2.096 | 3.025 | 5.204 | 0.030 | −0.025 | 12, 12, 12 |
| Ta 15 | 2.096 | −0.016 | 5.204 | 0.030 | −0.025 | 12, 12, 12 |
| Ta 16 | 0.000 | 4.514 | 6.112 | 0.015 | +0.015 | 9, 9, 9 |
| Po 17 | 0.000 | 4.514 | −9.872 | 0.057 | +0.057 | 6, 4, 4 |
| Po 18 | 0.000 | 1.505 | −0.642 | held |  | 6, 6, 6 |
| Po 19 | 2.096 | 4.514 | 0.642 | held |  | 6, 6, 6 |
| Po 20 | 2.096 | 1.505 | 9.872 | 0.057 | +0.057 | 6, 4, 4 |

These are the cut slab's bonds that have an atom within 2 Å of the outermost ones, with the same pairs of atoms after relaxing.

| Bond | Count | Mean and range as cut (Å) | Relaxed (Å) |
| --- | --- | --- | --- |
| Po–Y | 8 | 3.205 (3.14 to 3.27) | 3.234 (3.14 to 3.33) |
| Ta–Y | 8 | 3.418 (3.21 to 3.63) | 3.362 (3.15 to 3.58) |
| Y–Y | 10 | 3.890 (3.81 to 4.19) | 3.864 (3.78 to 4.19) |

The surface stress f is the face's pull on the crystal along it. VASP printed these stresses for the slab's lowest point and then for the crystal, where a negative one is tension. x and y are those of the coordinates above, in which the surface cell's edges are (4.191, 0.000) and (0.000, 6.019) Å.

```
  Direction    XX          YY          ZZ          XY          YZ          ZX
  in kB       0.31065   -17.35504    -0.76389     0.00000     0.00000     0.00000

  Direction    XX          YY          ZZ          XY          YZ          ZX
  in kB      -1.29325     0.07004    -1.62419     0.00000     0.00000    -0.00000
```

With the slab's cell of 881.1 Å³, and the 527.6 Å³ that its atoms fill in the crystal, f = −0.01 (σ_slab V_slab − σ_crystal V_crystal)/2A in N/m. So f_xx = −0.01 × (0.311 × 881.1 − (−1.293) × 527.6)/(2 × 25.23) = −0.19 N/m, and likewise f_yy = 3.04 and f_xy = 0.00. Its principal values are −0.19 and 3.04 N/m. A positive value means that the face would shrink, and each is the mean of the slab's two sides.

At point 1, one step from the lowest, the slab's stress was:

```
  Direction    XX          YY          ZZ          XY          YZ          ZX
  in kB       1.33425   -17.46175    -1.11637     0.00000    -0.00000     0.00000
```

That step changes a principal value by at most 0.18 N/m.

At the starting geometry the slab's stress and the crystal's on the finer mesh were:

```
  Direction    XX          YY          ZZ          XY          YZ          ZX
  in kB       1.61923   -17.36232    -1.24701     0.00000     0.00000     0.00000

  Direction    XX          YY          ZZ          XY          YZ          ZX
  in kB      -1.00973    -0.06309    -1.99832     0.00000    -0.00000    -0.00000
```

There f_xx, f_yy and f_xy are −0.37, 3.06 and 0.00 N/m on the usual mesh, and −0.39, 3.03 and 0.00 on the finer. The largest change of a principal value is 0.03 N/m.

The error bar of this face's principal stresses, in N/m, is 0.179 for the last step and 0.031 for the mesh, which combine as √(0.179² + 0.031²) = 0.182. It leaves out the thickness and the held atoms.

By Tersoff and Hamann's rule, an STM's current follows the density of the states between the Fermi level and the bias, at the tip. The tip is set to follow the density that those states have on average 2.5 Å above the outermost atom, or 8 times their largest near 5 Å if that is more. From VASP's partial densities the program returned:

| States | Window on the slab's zero (eV) | Levels in it | Density followed (e/Å³) | Lowest and highest tip (Å) | Corrugation (Å) |
| --- | --- | --- | --- | --- | --- |
| filled | 0.99 to 1.49 | 115 | 3.15e−05 | 1.63 and 2.92 | 1.29 |
| empty | 1.49 to 1.99 | 157 | 3.74e−05 | 2.19 and 2.92 | 0.73 |

The tip is kept between −2.0 and 5 Å. An image that rests on few levels depends on the k-mesh.

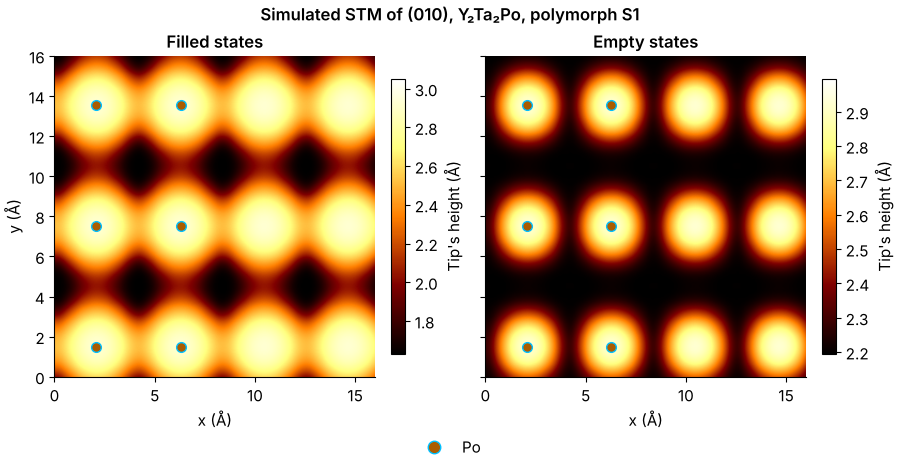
The (010) slab's upper side in a simulated constant-current STM, from its filled and empty states within 0.5 eV of the Fermi level. Heights are from the outermost atom, and the atoms within 1.2 Å of that are marked in the left half.

### The (150) face

The slab has 50 atoms in 5 repeats of the crystal, and as cut is 15.4 Å thick between its outermost atoms, with 15.3 Å of vacuum. Its surface cell is 6.019 by 14.804 Å at 90.0°, with an area of 89.10 Å², and its k-mesh is 6×3×1. The cut breaks 8 Po–Y bonds, 8 Y–Y bonds, 8 Ta–Y bonds and 4 Ta–Ta bonds in each surface cell. For speed the projectors are applied in real space, here and in the crystal's run. Its two sides differ, so a dipole correction is applied, and the energy is the mean of the two. The 20 atoms nearest the middle are held.

The crystal itself is calculated first, in a cell with the same surface vectors and a 6×3×11 mesh, so that errors of the mesh cancel. VASP printed:

```
  FREE ENERGIE OF THE ION-ELECTRON SYSTEM (eV)
  ---------------------------------------------------
  free  energy   TOTEN  =      -404.03460346 eV

  energy  without entropy=     -403.98630482  energy(sigma->0) =     -404.01045414

 POSITION                                       TOTAL-FORCE (eV/Angst)
 -----------------------------------------------------------------------------------
      4.51390      7.28023      1.36748        -0.000000     -0.033657     -0.033725
      1.50463     -1.37668      1.59325        -0.000000      0.033657      0.033725
      1.50463      5.05590      2.10539        -0.000000      0.012188      0.012212
      4.51390      0.84765      0.85535        -0.000000     -0.012188     -0.012212
      3.00927     10.35362      1.48037        -0.000000      0.000000      0.000000
      0.00000     10.35362      1.48037         0.000000      0.000000      0.000000
      4.51390     12.45034      0.61460        -0.000000     -0.019608     -0.019648
      1.50463      8.25691      2.34614        -0.000000      0.019608      0.019648
      1.50463      1.75646      1.76600        -0.000000      0.006961      0.006975
      4.51390      4.14708      1.19473        -0.000000     -0.006961     -0.006975
 -----------------------------------------------------------------------------------
    total drift:                                0.000000      0.000228     -0.000574
```

Its 10 atoms have −404.0105 eV, or −40.40105 eV each, and its largest force is 0.048 eV/Å. Those leftover forces are taken off the slab's, and the work that they do is added back to its energy, so that only the face moves the atoms.

The slab's point 1:

```
       N       E                     dE             d eps       ncg     rms          rms(c)
DAV:   1    -0.201126548808E+04   -0.20113E+04   -0.33495E+01  7140   0.160E+01    0.188E+02
DAV:   2    -0.201135593579E+04   -0.90448E-01   -0.28977E+01 10635   0.908E+00    0.157E+02
DAV:   3    -0.229588767882E+04   -0.28453E+03   -0.20525E+02 10200   0.376E+01    0.141E+02
DAV:   4    -0.205330962945E+04    0.24258E+03   -0.18916E+02 10395   0.259E+01    0.659E+01
DAV:   5    -0.201739090505E+04    0.35919E+02   -0.11309E+02  9885   0.157E+01    0.364E+01
DAV:   6    -0.201043111911E+04    0.69598E+01   -0.26627E+01  9825   0.785E+00    0.348E+01
DAV:   7    -0.200930489335E+04    0.11262E+01   -0.53906E+00 10005   0.334E+00    0.230E+01
DAV:   8    -0.200793408785E+04    0.13708E+01   -0.18551E+00 10140   0.200E+00    0.154E+01
DAV:   9    -0.200830793759E+04   -0.37385E+00   -0.29032E+00 10185   0.224E+00    0.164E+01
DAV:  10    -0.200763158977E+04    0.67635E+00   -0.54915E-01  9495   0.107E+00    0.137E+01
DAV:  11    -0.200739185730E+04    0.23973E+00   -0.15802E-01  9630   0.712E-01    0.132E+01
DAV:  12    -0.200658414969E+04    0.80771E+00   -0.12608E+00  9285   0.137E+00    0.721E+00
DAV:  13    -0.200642554993E+04    0.15860E+00   -0.58539E-01  9735   0.981E-01    0.466E+00
DAV:  14    -0.200644828174E+04   -0.22732E-01   -0.77198E-02 10170   0.453E-01    0.532E+00
DAV:  15    -0.200646537019E+04   -0.17088E-01   -0.11531E-02 10935   0.206E-01    0.527E+00
DAV:  16    -0.200643573388E+04    0.29636E-01   -0.30487E-02  8910   0.238E-01    0.434E+00
DAV:  17    -0.200641575984E+04    0.19974E-01   -0.30013E-01  9090   0.551E-01    0.266E+00
DAV:  18    -0.200641848840E+04   -0.27286E-02   -0.33631E-02  9150   0.309E-01    0.250E+00
DAV:  19    -0.200642088724E+04   -0.23988E-02   -0.67722E-03 10365   0.123E-01    0.218E+00
DAV:  20    -0.200641908390E+04    0.18033E-02   -0.14766E-03 10425   0.838E-02    0.189E+00
DAV:  21    -0.200641770076E+04    0.13831E-02   -0.41930E-03  8340   0.124E-01    0.124E+00
DAV:  22    -0.200641858359E+04   -0.88283E-03   -0.35053E-03 10170   0.105E-01    0.820E-01
DAV:  23    -0.200641842442E+04    0.15917E-03   -0.38266E-04  9030   0.434E-02    0.757E-01
DAV:  24    -0.200641845274E+04   -0.28318E-04   -0.14943E-04  6630   0.227E-02    0.694E-01
DAV:  25    -0.200641883765E+04   -0.38491E-03   -0.32853E-03  7620   0.818E-02    0.304E-01
DAV:  26    -0.200641971940E+04   -0.88175E-03   -0.28776E-03  9405   0.664E-02    0.206E-01
DAV:  27    -0.200641967467E+04    0.44731E-04   -0.23050E-04  7935   0.350E-02    0.209E-01
DAV:  28    -0.200641978037E+04   -0.10570E-03   -0.24332E-05  5115   0.157E-02    0.181E-01
DAV:  29    -0.200642070373E+04   -0.92337E-03   -0.51452E-04  7230   0.373E-02    0.950E-02
DAV:  30    -0.200642086593E+04   -0.16220E-03   -0.12877E-04  6510   0.171E-02    0.859E-02
DAV:  31    -0.200642088758E+04   -0.21648E-04   -0.76376E-06  4650   0.131E-02    0.803E-02
DAV:  32    -0.200642164139E+04   -0.75381E-03   -0.27071E-04  5460   0.261E-02    0.707E-02
DAV:  33    -0.200642183083E+04   -0.18945E-03   -0.12311E-04  6570   0.191E-02    0.623E-02
DAV:  34    -0.200642193691E+04   -0.10607E-03   -0.12429E-05  4920   0.108E-02    0.476E-02
DAV:  35    -0.200642225494E+04   -0.31803E-03   -0.87405E-05  5955   0.177E-02    0.403E-02
DAV:  36    -0.200642257108E+04   -0.31615E-03   -0.10386E-04  5895   0.170E-02    0.379E-02
DAV:  37    -0.200642277273E+04   -0.20165E-03   -0.70917E-05  6255   0.154E-02    0.210E-02
DAV:  38    -0.200642284580E+04   -0.73064E-04   -0.73760E-06  4785   0.125E-02    0.169E-02
DAV:  39    -0.200642300604E+04   -0.16024E-03   -0.11261E-04  6255   0.156E-02    0.122E-02
DAV:  40    -0.200642301583E+04   -0.97884E-05   -0.14915E-05  4725   0.121E-02
   1 F= -.20064230E+04 E0= -.20063035E+04  d E =-.239001E+00

  FREE ENERGIE OF THE ION-ELECTRON SYSTEM (eV)
  ---------------------------------------------------
  free  energy   TOTEN  =     -2006.42301583 eV

  energy  without entropy=    -2006.18401442  energy(sigma->0) =    -2006.30351512

 dipolmoment           0.000000      0.000000      0.214309 electrons x Angstroem

 POSITION                                       TOTAL-FORCE (eV/Angst)
 -----------------------------------------------------------------------------------
      4.51390      7.40702      7.87924        -0.000000      0.138099      0.329292
      1.50463      5.36028      8.67670        -0.000000      0.031201      0.026608
      4.51390     12.76515     10.54035        -0.000000     -0.314023     -0.061604
      4.51390      4.34329     10.68165        -0.000000      0.114273      0.144130
      1.50463     10.54906     11.08311        -0.000000     -0.115691      0.078567
      1.50463      2.11385     11.56937        -0.000000     -0.029139      0.079593
      4.51390      9.71791     13.23209        -0.000000      0.004201     -0.166735
      4.51390      1.34679     13.74422        -0.000000      0.113997     -0.220301
      1.50463      7.49358     13.96999        -0.000000     -0.103087     -0.121415
      1.50463     13.92616     14.48213        -0.000000      0.104013     -0.157104
      4.51390      6.75119     16.19282        -0.000000     -0.277479     -0.536020
      4.51390     13.18377     16.70495        -0.000000      0.014839      0.103237
      1.50463      4.52686     16.93073        -0.000000     -0.095169      0.223822
      1.50463     10.95944     17.44286        -0.000000      0.102545     -0.267774
      4.51390      3.65414     19.10882        -0.000000     -0.028644     -0.127297
      4.51390     10.04609     19.54353        -0.000000      0.050119      0.098315
      1.50463      1.43622     20.05493        -0.000000     -0.006660     -0.152076
      1.50463      7.82212     20.29839        -0.000000      0.302716      0.145116
      4.51390      0.38367     22.01281        -0.000000      0.121515      0.017191
      1.50463     12.96718     22.87279        -0.000000     -0.176416      0.092216
      1.50463      8.52629      8.95309        -0.000000     -0.132966     -0.204962
      4.51390      9.51442      9.99745        -0.000000      0.366812      0.340364
      3.00611      7.50207     10.86328         0.006985     -0.238719      0.107329
      0.00316      7.50207     10.86328        -0.006985     -0.238719      0.107329
      1.50463      5.34258     11.77161        -0.000000     -0.317296     -0.276685
      4.51390      6.51690     12.99133        -0.000000      0.300347      0.049091
      3.00927      4.42019     13.85711         0.045724      0.135807     -0.143579
      0.00000      4.42019     13.85711        -0.045724      0.135807     -0.143579
      1.50463      2.32347     14.72288        -0.000000     -0.090094     -0.024815
      4.51390      3.55018     15.95207        -0.000000      0.158559      0.229390
      3.00927      1.45347     16.81784         0.130456     -0.108662      0.156607
      0.00000      1.45347     16.81784        -0.130456     -0.108662      0.156607
      1.50463     14.16045     17.68361        -0.000000     -0.310011      0.483973
      4.51390      0.51698     18.91706        -0.000000     -0.050860      0.241946
      3.02811     13.17950     19.79582         0.032703      0.123730     -0.379131
      5.99970     13.17950     19.79582        -0.032703      0.123730     -0.379131
      1.50463     10.96022     20.53246        -0.000000      0.331471      0.019754
      4.51390     11.99324     21.82998        -0.000000      0.428855     -0.010176
      2.96175      9.95900     22.43499        -0.589517     -0.126556     -0.200764
      0.04752      9.95900     22.43499         0.589517     -0.126556     -0.200764
      4.51390      4.38338      7.43293        -0.000000     -0.086594      0.044574
      4.51390      1.21827     10.49430        -0.000000      0.106830     -0.127678
      1.50463     13.62764     10.70430        -0.000000      0.191416     -0.006432
      4.51390     13.01735     13.57147        -0.000000     -0.028152      0.136566
      1.50463     10.62673     14.14274        -0.000000      0.120826      0.223499
      4.51390     10.05063     16.53220        -0.000000     -0.275671     -0.441471
      1.50463      7.66001     17.10348        -0.000000      0.025621      0.564358
      4.51390      7.48960     21.51210        -0.000000     -0.186650      0.100403
      1.50463      4.63084     20.20705        -0.000000     -0.063133      0.047947
      1.50463      1.28507     23.26153        -0.000000     -0.011720      0.001674
 -----------------------------------------------------------------------------------
    total drift:                                0.000000      0.002883     -0.015073
```

The slab's point 2, which is its lowest:

```
       N       E                     dE             d eps       ncg     rms          rms(c)
DAV:   1    -0.197228988262E+04   -0.19723E+04   -0.32726E+03  7170   0.145E+02    0.188E+01
DAV:   2    -0.200660540599E+04   -0.34316E+02   -0.26639E+02  9345   0.388E+01    0.116E+01
DAV:   3    -0.200778083483E+04   -0.11754E+01   -0.18642E+01 10950   0.102E+01    0.142E+01
DAV:   4    -0.200681696663E+04    0.96387E+00   -0.84087E+00 10950   0.426E+00    0.859E+00
DAV:   5    -0.200671419205E+04    0.10277E+00   -0.17949E+00 10725   0.171E+00    0.710E+00
DAV:   6    -0.200672371967E+04   -0.95276E-02   -0.45260E-01 10410   0.977E-01    0.606E+00
DAV:   7    -0.200671875968E+04    0.49600E-02   -0.24887E-01  9585   0.948E-01    0.429E+00
DAV:   8    -0.200668525460E+04    0.33505E-01   -0.41639E-01  9690   0.993E-01    0.263E+00
DAV:   9    -0.200670335792E+04   -0.18103E-01   -0.52944E-02 10545   0.416E-01    0.180E+00
DAV:  10    -0.200671377495E+04   -0.10417E-01   -0.24390E-02  9885   0.307E-01    0.174E+00
DAV:  11    -0.200671164125E+04    0.21337E-02   -0.14659E-02 10380   0.258E-01    0.958E-01
DAV:  12    -0.200671265523E+04   -0.10140E-02   -0.61074E-03  9525   0.135E-01    0.624E-01
DAV:  13    -0.200671321548E+04   -0.56025E-03   -0.25286E-03  9705   0.929E-02    0.378E-01
DAV:  14    -0.200671352739E+04   -0.31191E-03   -0.58278E-04  9885   0.497E-02    0.320E-01
DAV:  15    -0.200671359758E+04   -0.70188E-04   -0.15728E-04  7215   0.232E-02    0.268E-01
DAV:  16    -0.200671370374E+04   -0.10616E-03   -0.92240E-05  6840   0.213E-02    0.189E-01
DAV:  17    -0.200671382238E+04   -0.11864E-03   -0.10615E-04  7845   0.256E-02    0.103E-01
DAV:  18    -0.200671385574E+04   -0.33359E-04   -0.12851E-05  4560   0.160E-02    0.826E-02
DAV:  19    -0.200671392451E+04   -0.68771E-04   -0.34294E-05  5355   0.171E-02    0.587E-02
DAV:  20    -0.200671395833E+04   -0.33823E-04   -0.79210E-06  4380   0.156E-02    0.507E-02
DAV:  21    -0.200671407112E+04   -0.11278E-03   -0.60620E-05  6030   0.149E-02    0.259E-02
DAV:  22    -0.200671406680E+04    0.43158E-05   -0.37245E-06  4380   0.122E-02
   1 F= -.20067141E+04 E0= -.20066020E+04  d E =-.224060E+00
```

Further known sources of error: the slab's atoms that were held still.
